# The electronic structure of BaMgZnCd2O5, state by state (part 1 of 2)

The nominal charges in BaMgZnCd2O5 are Ba +2, Mg +2, Zn +2, Cd +2 and O -2. A search with a learned interatomic potential found its low states, of which a few were chosen to stand for the rest. The states were relaxed in DFT (VASP 6.6.1, r²SCAN+rVV10, PAW, a cutoff of 600 eV, no spin-orbit coupling and no U), keeping their symmetry. They were picked by the potential's energies, as the lowest states of the close polymorphs and of some unlike ones, with samples of the orderings, so some low states are left out. The relaxations used a coarser k-mesh than the final energies and bands. A structure is given by its space group, its conventional cell in Å and degrees, and one atom of each site, with its Wyckoff position and fractional coordinates. Wave vectors and meshes refer to the primitive cell that was calculated, which isn't always the one printed. An atom's neighbours are those within 1.2 times the distance of its nearest, with each distance scaled by the two atoms' covalent radii, and any within the sum of those radii.

F1-1, one ordering of polymorph F1, has 20 atoms in the cell that was calculated.
Its relaxation, from the learned potential's structure, with the volume in Å³/atom, the pressure in GPa, the largest force in eV/Å and the energy in meV/atom above the last step's:
13.418 +0.76 0.172 +0.61
13.489 +0.05 0.016 0.00
Relaxed:
Cmc21; a 3.470, b 34.663, c 4.486, α 90.0, β 90.0, γ 90.0
Ba 4a 0.000 0.618 0.245
Mg 4a 0.500 0.558 0.750
Zn 4a 0.000 0.526 0.252
Cd 4a 0.000 0.821 0.243
Cd 4a 0.500 0.774 0.743
O 4a 0.500 0.776 0.243
O 4a 0.000 0.819 0.743
O 4a 0.500 0.555 0.233
O 4a 0.500 0.615 0.740
O 4a 0.500 0.969 0.231
Ba has 8 O at 2.79–2.85 Å; Mg has 5 O at 1.97–2.32 Å; Zn has 5 O at 1.96–2.34 Å; Cd has 5 or 6 O at 2.21–2.45 Å.
By those neighbours, the Ba polyhedra share corners, edges and faces with one another and form sheets; the Mg polyhedra share corners with one another and form sheets; the Zn polyhedra share corners and edges with one another and form sheets; the Cd polyhedra share corners and edges with one another and form sheets. All the bonds between cations and anions together form a three-dimensional network.

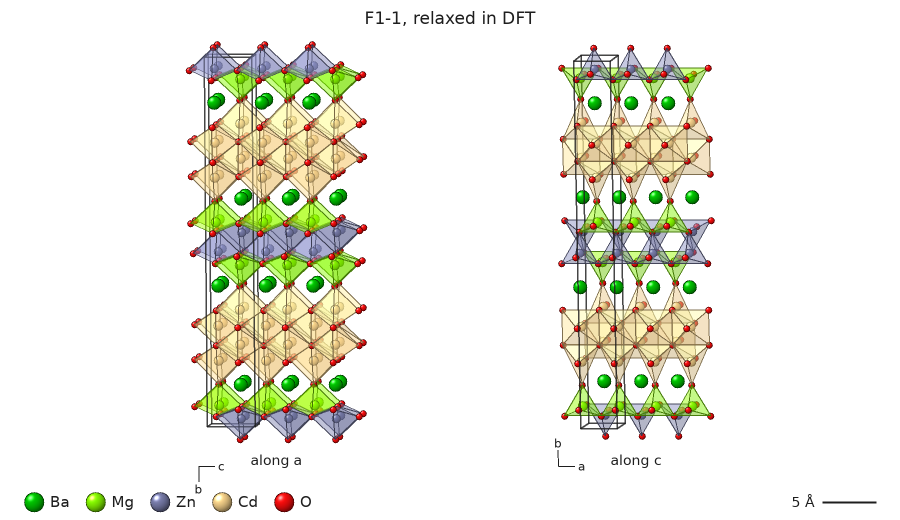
F1-1, relaxed in DFT, seen along a (left) and along c (right), with its conventional cell outlined. Polyhedra are drawn round Mg, Zn and Cd, and the bonds of Ba are left out.

Volume 13.49 Å³/atom. Energy 0.0 meV/atom above DFT's lowest, where the learned potential had +1.1 above its own lowest of these.
On the final k-mesh, 7×5×2, the largest force is 0.016 eV/Å.
The gap is 1.06 eV, and the smallest direct one 1.46 eV.
The valence top lies at A_0, and is, by the weights at the k-mesh's own edge, 76% O p, 18% Cd d and 3% Zn d, 2-fold degenerate or nearly so. Its inverse masses along x, y and z, as a mean over those bands, are 0.42, 0.00 and 1.88 per electron mass.
The conduction bottom lies at Γ, and is, by the weights at the k-mesh's own edge, 43% Cd s, 27% O p and 19% O s. Its inverse masses along x, y and z are 3.56, 2.07 and 3.12 per electron mass.
The relaxation and the bands in r²SCAN+rVV10 took 746 s on 16 CPU cores (Intel(R) Xeon(R) Processor).
In our DFT code, on that code's own k-mesh, r²SCAN without rVV10 gives a gap of 1.15 eV and the hybrid with 22.2% exact exchange 2.75 eV. That share is 1/ε∞, with ε∞ = 4.50 from r²SCAN's linear response for this state. Adding the shift gives 2.65 eV.
The bands nearest the valence top, in eV from it:
Γ: -0.90 -0.67 -0.65 -0.51 -0.34 -0.33 -0.32 -0.31 1.15 2.61 3.22 4.05 4.48 5.04 5.17 5.88
Y: -0.90 -0.85 -0.69 -0.51 -0.34 -0.33 -0.31 -0.31 1.27 2.38 3.66 3.68 4.53 5.09 5.37 5.54
C_0: -1.68 -1.36 -1.23 -1.12 -1.12 -1.11 -0.94 -0.93 4.97 4.97 5.33 5.38 6.11 6.14 6.33 6.49
SIGMA_0: -1.68 -1.36 -1.23 -1.12 -1.12 -1.11 -0.94 -0.93 4.97 4.97 5.33 5.38 6.11 6.14 6.33 6.49
Z: -0.70 -0.70 -0.53 -0.53 -0.29 -0.29 -0.10 -0.10 4.34 4.34 4.64 4.64 5.37 5.37 5.70 5.70
A_0: -0.58 -0.58 -0.49 -0.49 -0.07 -0.07 0.09 0.09 3.64 3.64 5.98 5.98 6.11 6.11 6.69 6.69
E_0: -0.58 -0.58 -0.49 -0.49 -0.07 -0.07 0.09 0.09 3.64 3.64 5.98 5.98 6.11 6.11 6.69 6.69
T: -0.72 -0.72 -0.53 -0.53 -0.28 -0.28 -0.11 -0.11 4.34 4.34 4.64 4.64 5.37 5.37 5.66 5.66
S: -1.69 -1.36 -1.24 -1.12 -1.12 -1.11 -0.93 -0.93 4.97 4.98 5.35 5.36 6.12 6.12 6.34 6.49
R: -0.58 -0.58 -0.49 -0.49 -0.07 -0.07 0.09 0.09 3.64 3.64 5.99 5.99 6.11 6.11 6.68 6.68
0.1 of the way from Γ to Y: -0.90 -0.67 -0.65 -0.51 -0.34 -0.33 -0.32 -0.31 1.15 2.60 3.23 4.04 4.48 5.04 5.17 5.87
0.2 of the way from Γ to Y: -0.90 -0.68 -0.65 -0.51 -0.34 -0.33 -0.32 -0.31 1.16 2.58 3.26 4.03 4.49 5.04 5.18 5.85
0.3 of the way from Γ to Y: -0.90 -0.70 -0.66 -0.51 -0.34 -0.33 -0.32 -0.31 1.17 2.56 3.29 4.00 4.49 5.05 5.19 5.82
0.4 of the way from Γ to Y: -0.90 -0.72 -0.66 -0.51 -0.34 -0.33 -0.32 -0.31 1.19 2.52 3.34 3.97 4.50 5.06 5.20 5.79
0.5 of the way from Γ to Y: -0.90 -0.74 -0.67 -0.51 -0.34 -0.33 -0.32 -0.31 1.21 2.49 3.39 3.93 4.51 5.07 5.23 5.74
0.6 of the way from Γ to Y: -0.90 -0.77 -0.68 -0.51 -0.34 -0.33 -0.32 -0.31 1.23 2.45 3.44 3.88 4.52 5.08 5.25 5.69
0.7 of the way from Γ to Y: -0.90 -0.80 -0.68 -0.51 -0.34 -0.33 -0.31 -0.31 1.24 2.42 3.50 3.83 4.52 5.08 5.29 5.64
0.8 of the way from Γ to Y: -0.90 -0.82 -0.69 -0.51 -0.34 -0.33 -0.31 -0.31 1.26 2.40 3.56 3.78 4.53 5.09 5.32 5.59
0.9 of the way from Γ to Y: -0.90 -0.84 -0.69 -0.51 -0.34 -0.33 -0.31 -0.31 1.27 2.39 3.61 3.73 4.53 5.09 5.36 5.55
0.1 of the way from Y to C_0: -0.92 -0.84 -0.69 -0.54 -0.38 -0.37 -0.35 -0.33 1.35 2.46 3.73 3.74 4.62 5.16 5.41 5.60
0.2 of the way from Y to C_0: -0.98 -0.85 -0.81 -0.55 -0.52 -0.49 -0.42 -0.39 1.59 2.66 3.87 3.94 4.86 5.34 5.53 5.79
0.3 of the way from Y to C_0: -1.07 -1.01 -0.94 -0.71 -0.61 -0.57 -0.52 -0.48 1.92 2.95 4.07 4.25 5.24 5.62 5.70 6.08
0.4 of the way from Y to C_0: -1.19 -1.14 -1.07 -0.92 -0.70 -0.64 -0.63 -0.58 2.30 3.29 4.32 4.58 5.63 5.96 5.98 6.23
0.5 of the way from Y to C_0: -1.31 -1.17 -1.09 -1.08 -0.80 -0.75 -0.72 -0.69 2.73 3.64 4.60 4.88 5.86 6.27 6.30 6.33
0.6 of the way from Y to C_0: -1.44 -1.31 -1.10 -1.08 -0.89 -0.86 -0.81 -0.80 3.18 3.99 4.92 5.10 5.97 6.33 6.35 6.64
0.7 of the way from Y to C_0: -1.47 -1.44 -1.11 -1.05 -0.98 -0.96 -0.91 -0.85 3.66 4.31 5.23 5.27 6.02 6.39 6.40 6.71
0.8 of the way from Y to C_0: -1.55 -1.43 -1.13 -1.08 -1.04 -1.01 -1.01 -0.88 4.14 4.59 5.29 5.65 6.02 6.40 6.44 6.45
0.9 of the way from Y to C_0: -1.62 -1.38 -1.18 -1.13 -1.10 -1.08 -0.97 -0.91 4.63 4.83 5.27 5.83 6.04 6.09 6.29 6.47
0.1 of the way from SIGMA_0 to Γ: -1.70 -1.45 -1.17 -1.10 -1.10 -1.09 -0.96 -0.90 4.71 4.87 5.26 5.76 6.06 6.12 6.26 6.48
0.2 of the way from SIGMA_0 to Γ: -1.66 -1.55 -1.09 -1.07 -1.05 -1.02 -0.99 -0.89 4.22 4.63 5.28 5.77 5.97 6.32 6.45 6.45
0.3 of the way from SIGMA_0 to Γ: -1.58 -1.55 -1.03 -1.01 -1.00 -0.98 -0.93 -0.90 3.73 4.35 5.11 5.52 5.93 6.40 6.41 6.77
0.4 of the way from SIGMA_0 to Γ: -1.47 -1.42 -1.07 -0.95 -0.93 -0.88 -0.86 -0.82 3.24 4.05 4.77 5.37 5.88 6.34 6.36 6.74
0.5 of the way from SIGMA_0 to Γ: -1.28 -1.27 -1.11 -0.95 -0.82 -0.77 -0.76 -0.71 2.77 3.73 4.40 5.20 5.77 6.28 6.31 6.31
0.6 of the way from SIGMA_0 to Γ: -1.20 -1.13 -0.99 -0.91 -0.71 -0.67 -0.64 -0.59 2.33 3.41 4.04 4.94 5.55 5.91 6.11 6.23
0.7 of the way from SIGMA_0 to Γ: -1.08 -1.01 -0.80 -0.77 -0.64 -0.56 -0.52 -0.49 1.91 3.11 3.72 4.63 5.16 5.62 5.72 6.12
0.8 of the way from SIGMA_0 to Γ: -0.98 -0.87 -0.69 -0.60 -0.56 -0.45 -0.42 -0.40 1.54 2.85 3.46 4.33 4.80 5.33 5.42 5.97
0.9 of the way from SIGMA_0 to Γ: -0.92 -0.74 -0.65 -0.55 -0.41 -0.36 -0.35 -0.33 1.26 2.67 3.29 4.12 4.56 5.12 5.24 5.90
0.1 of the way from Γ to Z: -0.79 -0.67 -0.65 -0.52 -0.35 -0.35 -0.34 -0.33 1.21 2.64 3.25 4.07 4.50 5.06 5.19 5.89
0.2 of the way from Γ to Z: -0.68 -0.65 -0.65 -0.54 -0.46 -0.38 -0.37 -0.35 1.38 2.71 3.35 4.13 4.54 5.11 5.25 5.91
0.3 of the way from Γ to Z: -0.67 -0.66 -0.60 -0.56 -0.50 -0.42 -0.41 -0.38 1.64 2.83 3.49 4.24 4.61 5.19 5.32 5.93
0.4 of the way from Γ to Z: -0.70 -0.67 -0.64 -0.60 -0.47 -0.43 -0.41 -0.39 1.98 3.00 3.68 4.38 4.70 5.30 5.38 5.95
0.5 of the way from Γ to Z: -0.69 -0.68 -0.64 -0.64 -0.52 -0.44 -0.37 -0.31 2.38 3.22 3.90 4.54 4.80 5.41 5.42 5.96
0.6 of the way from Γ to Z: -0.71 -0.68 -0.61 -0.56 -0.56 -0.46 -0.26 -0.25 2.82 3.47 4.14 4.74 4.89 5.42 5.51 5.95
0.7 of the way from Γ to Z: -0.74 -0.72 -0.58 -0.52 -0.47 -0.45 -0.24 -0.13 3.28 3.73 4.37 4.93 4.94 5.39 5.60 5.85
0.8 of the way from Γ to Z: -0.76 -0.65 -0.58 -0.49 -0.38 -0.38 -0.24 -0.06 3.72 4.01 4.54 4.90 5.15 5.38 5.69 5.70
0.9 of the way from Γ to Z: -0.78 -0.65 -0.56 -0.51 -0.33 -0.27 -0.21 -0.05 4.11 4.24 4.63 4.78 5.27 5.50 5.52 5.78
0.1 of the way from Z to A_0: -0.74 -0.74 -0.51 -0.51 -0.27 -0.27 -0.10 -0.10 4.36 4.36 4.71 4.71 5.38 5.38 5.74 5.74
0.2 of the way from Z to A_0: -0.75 -0.75 -0.45 -0.45 -0.27 -0.27 -0.09 -0.09 4.39 4.39 4.92 4.92 5.43 5.43 5.83 5.83
0.3 of the way from Z to A_0: -0.73 -0.73 -0.43 -0.43 -0.24 -0.24 -0.07 -0.07 4.39 4.39 5.26 5.26 5.53 5.53 5.93 5.93
0.4 of the way from Z to A_0: -0.72 -0.72 -0.42 -0.42 -0.18 -0.18 -0.08 -0.08 4.33 4.33 5.59 5.59 5.76 5.76 6.01 6.01
0.5 of the way from Z to A_0: -0.71 -0.71 -0.38 -0.38 -0.15 -0.15 -0.07 -0.07 4.21 4.21 5.75 5.75 6.07 6.07 6.26 6.26
0.6 of the way from Z to A_0: -0.68 -0.68 -0.38 -0.38 -0.14 -0.14 -0.03 -0.03 4.05 4.05 5.89 5.89 6.16 6.16 6.58 6.58
0.7 of the way from Z to A_0: -0.62 -0.62 -0.43 -0.43 -0.11 -0.11 0.01 0.01 3.88 3.88 5.99 5.99 6.25 6.25 6.44 6.44
0.8 of the way from Z to A_0: -0.55 -0.55 -0.50 -0.50 -0.09 -0.09 0.05 0.05 3.75 3.75 6.04 6.04 6.23 6.23 6.42 6.42
0.9 of the way from Z to A_0: -0.55 -0.55 -0.51 -0.51 -0.08 -0.08 0.08 0.08 3.66 3.66 6.02 6.02 6.15 6.15 6.55 6.55
0.1 of the way from E_0 to T: -0.56 -0.56 -0.51 -0.51 -0.07 -0.07 0.08 0.08 3.68 3.68 5.93 5.93 6.14 6.14 6.83 6.83
0.2 of the way from E_0 to T: -0.56 -0.56 -0.50 -0.50 -0.08 -0.08 0.05 0.05 3.77 3.77 5.87 5.87 6.23 6.23 6.95 6.95
0.3 of the way from E_0 to T: -0.64 -0.64 -0.42 -0.42 -0.11 -0.11 0.01 0.01 3.91 3.91 5.80 5.80 6.35 6.35 6.72 6.72
0.4 of the way from E_0 to T: -0.72 -0.72 -0.35 -0.35 -0.15 -0.15 -0.03 -0.03 4.07 4.07 5.73 5.73 6.36 6.36 6.58 6.58
0.5 of the way from E_0 to T: -0.78 -0.78 -0.35 -0.35 -0.16 -0.16 -0.07 -0.07 4.22 4.22 5.66 5.66 6.09 6.09 6.38 6.38
0.6 of the way from E_0 to T: -0.78 -0.78 -0.40 -0.40 -0.19 -0.19 -0.07 -0.07 4.33 4.33 5.57 5.57 5.71 5.71 6.08 6.08
0.7 of the way from E_0 to T: -0.75 -0.75 -0.42 -0.42 -0.25 -0.25 -0.07 -0.07 4.39 4.39 5.24 5.24 5.54 5.54 5.90 5.90
0.8 of the way from E_0 to T: -0.74 -0.74 -0.46 -0.46 -0.27 -0.27 -0.08 -0.08 4.39 4.39 4.91 4.91 5.45 5.45 5.77 5.77
0.9 of the way from E_0 to T: -0.73 -0.73 -0.52 -0.52 -0.26 -0.26 -0.10 -0.10 4.36 4.36 4.71 4.71 5.39 5.39 5.69 5.69
0.1 of the way from T to Y: -0.80 -0.68 -0.55 -0.50 -0.28 -0.28 -0.22 -0.06 4.11 4.25 4.60 4.80 5.29 5.43 5.53 5.86
0.2 of the way from T to Y: -0.81 -0.70 -0.57 -0.48 -0.37 -0.29 -0.29 -0.07 3.72 4.01 4.52 4.88 5.24 5.29 5.70 5.86
0.3 of the way from T to Y: -0.79 -0.76 -0.58 -0.52 -0.46 -0.34 -0.31 -0.13 3.28 3.73 4.38 4.77 5.14 5.32 5.72 5.89
0.4 of the way from T to Y: -0.76 -0.71 -0.60 -0.56 -0.45 -0.44 -0.34 -0.22 2.83 3.44 4.22 4.54 5.05 5.34 5.67 5.98
0.5 of the way from T to Y: -0.73 -0.65 -0.65 -0.61 -0.52 -0.42 -0.40 -0.30 2.40 3.16 4.07 4.31 4.93 5.34 5.64 5.86
0.6 of the way from T to Y: -0.71 -0.70 -0.63 -0.60 -0.47 -0.43 -0.40 -0.39 2.01 2.90 3.93 4.09 4.80 5.30 5.58 5.75
0.7 of the way from T to Y: -0.71 -0.70 -0.57 -0.56 -0.49 -0.42 -0.42 -0.37 1.69 2.69 3.82 3.92 4.69 5.23 5.51 5.67
0.8 of the way from T to Y: -0.80 -0.69 -0.64 -0.53 -0.43 -0.38 -0.38 -0.34 1.45 2.52 3.73 3.79 4.61 5.16 5.44 5.60
0.9 of the way from T to Y: -0.84 -0.78 -0.69 -0.51 -0.35 -0.34 -0.34 -0.32 1.31 2.42 3.68 3.71 4.55 5.11 5.39 5.55
0.1 of the way from Γ to S: -0.92 -0.74 -0.65 -0.55 -0.40 -0.36 -0.35 -0.33 1.26 2.67 3.29 4.12 4.56 5.12 5.24 5.90
0.2 of the way from Γ to S: -0.98 -0.87 -0.70 -0.59 -0.56 -0.45 -0.42 -0.39 1.53 2.84 3.46 4.32 4.80 5.33 5.42 5.96
0.3 of the way from Γ to S: -1.07 -1.01 -0.80 -0.76 -0.64 -0.56 -0.52 -0.48 1.90 3.09 3.73 4.60 5.16 5.61 5.71 6.11
0.4 of the way from Γ to S: -1.20 -1.13 -0.98 -0.91 -0.71 -0.66 -0.64 -0.59 2.31 3.38 4.05 4.90 5.55 5.90 6.09 6.23
0.5 of the way from Γ to S: -1.31 -1.22 -1.11 -0.97 -0.81 -0.76 -0.76 -0.70 2.75 3.70 4.41 5.15 5.78 6.28 6.29 6.30
0.6 of the way from Γ to S: -1.47 -1.37 -1.08 -0.99 -0.91 -0.87 -0.84 -0.81 3.21 4.02 4.78 5.32 5.90 6.34 6.36 6.70
0.7 of the way from Γ to S: -1.56 -1.51 -1.05 -1.03 -0.99 -0.97 -0.92 -0.88 3.69 4.33 5.12 5.46 5.96 6.40 6.40 6.77
0.8 of the way from Γ to S: -1.61 -1.51 -1.09 -1.08 -1.05 -1.02 -1.00 -0.89 4.18 4.61 5.28 5.72 5.99 6.36 6.44 6.45
0.9 of the way from Γ to S: -1.67 -1.42 -1.18 -1.11 -1.10 -1.08 -0.97 -0.91 4.67 4.85 5.27 5.80 6.05 6.10 6.27 6.47
0.1 of the way from S to R: -1.65 -1.35 -1.24 -1.16 -1.10 -1.05 -0.93 -0.93 4.96 4.97 5.35 5.35 6.00 6.04 6.29 6.59
0.2 of the way from S to R: -1.45 -1.32 -1.25 -1.18 -1.05 -0.98 -0.90 -0.90 4.88 4.90 5.38 5.38 5.86 5.94 6.30 6.73
0.3 of the way from S to R: -1.25 -1.23 -1.18 -1.17 -0.98 -0.91 -0.85 -0.84 4.70 4.74 5.49 5.49 5.81 5.91 6.34 6.76
0.4 of the way from S to R: -1.22 -1.09 -1.08 -0.91 -0.89 -0.85 -0.77 -0.74 4.46 4.52 5.67 5.68 5.81 5.93 6.40 6.75
0.5 of the way from S to R: -1.11 -0.93 -0.91 -0.83 -0.79 -0.62 -0.61 -0.59 4.22 4.29 5.83 5.84 5.90 6.03 6.49 6.74
0.6 of the way from S to R: -0.93 -0.78 -0.77 -0.76 -0.72 -0.42 -0.40 -0.37 4.01 4.08 5.86 5.93 6.11 6.21 6.61 6.72
0.7 of the way from S to R: -0.75 -0.69 -0.67 -0.65 -0.56 -0.23 -0.21 -0.18 3.84 3.90 5.90 5.97 6.23 6.33 6.60 6.69
0.8 of the way from S to R: -0.65 -0.62 -0.58 -0.56 -0.35 -0.09 -0.05 -0.03 3.72 3.77 5.94 5.98 6.20 6.28 6.59 6.70
0.9 of the way from S to R: -0.60 -0.59 -0.52 -0.51 -0.18 -0.04 0.06 0.06 3.65 3.68 5.97 5.98 6.12 6.18 6.64 6.70
0.1 of the way from R to Z: -0.56 -0.56 -0.51 -0.51 -0.07 -0.07 0.08 0.08 3.67 3.67 5.98 5.98 6.14 6.14 6.64 6.64
0.2 of the way from R to Z: -0.56 -0.56 -0.50 -0.50 -0.09 -0.09 0.05 0.05 3.76 3.76 5.96 5.96 6.23 6.23 6.56 6.56
0.3 of the way from R to Z: -0.63 -0.63 -0.42 -0.42 -0.11 -0.11 0.01 0.01 3.90 3.90 5.92 5.92 6.30 6.30 6.50 6.50
0.4 of the way from R to Z: -0.69 -0.69 -0.37 -0.37 -0.14 -0.14 -0.03 -0.03 4.06 4.06 5.84 5.84 6.21 6.21 6.59 6.59
0.5 of the way from R to Z: -0.72 -0.72 -0.38 -0.38 -0.15 -0.15 -0.07 -0.07 4.21 4.21 5.73 5.73 6.08 6.08 6.26 6.26
0.6 of the way from R to Z: -0.73 -0.73 -0.42 -0.42 -0.18 -0.18 -0.08 -0.08 4.33 4.33 5.58 5.58 5.74 5.74 6.02 6.02
0.7 of the way from R to Z: -0.73 -0.73 -0.43 -0.43 -0.24 -0.24 -0.07 -0.07 4.39 4.39 5.25 5.25 5.53 5.53 5.92 5.92
0.8 of the way from R to Z: -0.75 -0.75 -0.45 -0.45 -0.27 -0.27 -0.09 -0.09 4.39 4.39 4.92 4.92 5.43 5.43 5.83 5.83
0.9 of the way from R to Z: -0.74 -0.74 -0.51 -0.51 -0.27 -0.27 -0.10 -0.10 4.36 4.36 4.71 4.71 5.38 5.38 5.74 5.74
0.1 of the way from Z to T: -0.70 -0.70 -0.53 -0.53 -0.29 -0.29 -0.10 -0.10 4.34 4.34 4.64 4.64 5.37 5.37 5.70 5.70
0.2 of the way from Z to T: -0.70 -0.70 -0.53 -0.53 -0.29 -0.29 -0.10 -0.10 4.34 4.34 4.64 4.64 5.37 5.37 5.70 5.70
0.3 of the way from Z to T: -0.70 -0.70 -0.53 -0.53 -0.29 -0.29 -0.10 -0.10 4.34 4.34 4.64 4.64 5.37 5.37 5.69 5.69
0.4 of the way from Z to T: -0.71 -0.71 -0.53 -0.53 -0.29 -0.29 -0.10 -0.10 4.34 4.34 4.64 4.64 5.37 5.37 5.69 5.69
0.5 of the way from Z to T: -0.71 -0.71 -0.53 -0.53 -0.28 -0.28 -0.11 -0.11 4.34 4.34 4.64 4.64 5.37 5.37 5.68 5.68
0.6 of the way from Z to T: -0.71 -0.71 -0.53 -0.53 -0.28 -0.28 -0.11 -0.11 4.34 4.34 4.64 4.64 5.37 5.37 5.67 5.67
0.7 of the way from Z to T: -0.71 -0.71 -0.53 -0.53 -0.28 -0.28 -0.11 -0.11 4.34 4.34 4.64 4.64 5.37 5.37 5.67 5.67
0.8 of the way from Z to T: -0.72 -0.72 -0.53 -0.53 -0.28 -0.28 -0.11 -0.11 4.34 4.34 4.64 4.64 5.37 5.37 5.66 5.66
0.9 of the way from Z to T: -0.72 -0.72 -0.53 -0.53 -0.28 -0.28 -0.11 -0.11 4.34 4.34 4.64 4.64 5.37 5.37 5.66 5.66
The density of states per eV and atom, smeared by 0.1 eV, against the energy in eV from the valence top. An orbital's share counts only what lies in the atoms' spheres. Energies with no states are left out. Columns: total, O p, Zn d, Cd s, Cd p, Cd d, Ba d, Ba f.
-7.8: 0.09 0.01 0.00 0.00 0.00 0.07 0.00 0.00
-7.6: 0.73 0.07 0.00 0.01 0.00 0.57 0.00 0.00
-7.4: 1.49 0.10 0.00 0.01 0.01 1.24 0.00 0.00
-7.2: 1.64 0.08 0.00 0.01 0.01 1.42 0.00 0.00
-7.0: 1.40 0.05 0.00 0.00 0.00 1.25 0.00 0.00
-6.8: 1.15 0.03 0.00 0.00 0.00 1.05 0.00 0.00
-6.6: 1.41 0.03 0.00 0.00 0.00 1.32 0.00 0.00
-6.4: 1.39 0.02 0.00 0.00 0.00 1.32 0.00 0.00
-6.2: 0.59 0.01 0.00 0.00 0.00 0.56 0.00 0.00
-6.0: 0.09 0.00 0.00 0.00 0.00 0.08 0.00 0.00
-5.8: 0.16 0.03 0.08 0.00 0.00 0.01 0.00 0.00
-5.6: 0.44 0.09 0.25 0.00 0.00 0.00 0.00 0.00
-5.4: 1.07 0.18 0.72 0.00 0.00 0.00 0.00 0.00
-5.2: 0.82 0.12 0.59 0.00 0.00 0.00 0.00 0.00
-5.0: 0.69 0.08 0.54 0.00 0.00 0.00 0.00 0.00
-4.8: 0.80 0.09 0.63 0.00 0.00 0.00 0.00 0.00
-4.6: 0.67 0.04 0.59 0.00 0.00 0.00 0.00 0.00
-4.4: 0.36 0.02 0.31 0.00 0.00 0.00 0.00 0.00
-4.2: 0.24 0.06 0.08 0.02 0.00 0.01 0.00 0.00
-4.0: 0.54 0.19 0.09 0.04 0.01 0.05 0.00 0.00
-3.8: 0.75 0.26 0.12 0.06 0.02 0.07 0.00 0.00
-3.6: 0.74 0.27 0.11 0.06 0.01 0.07 0.00 0.00
-3.4: 0.50 0.20 0.05 0.04 0.01 0.04 0.00 0.00
-3.2: 0.42 0.18 0.05 0.03 0.01 0.02 0.00 0.00
-3.0: 0.41 0.19 0.05 0.01 0.01 0.02 0.00 0.00
-2.8: 0.64 0.30 0.08 0.01 0.02 0.03 0.00 0.00
-2.6: 0.58 0.28 0.07 0.01 0.01 0.02 0.00 0.00
-2.4: 0.54 0.28 0.05 0.01 0.02 0.02 0.00 0.00
-2.2: 0.66 0.37 0.04 0.01 0.02 0.03 0.00 0.00
-2.0: 0.74 0.43 0.04 0.00 0.02 0.03 0.00 0.00
-1.8: 0.92 0.53 0.05 0.00 0.03 0.04 0.00 0.00
-1.6: 0.82 0.48 0.04 0.00 0.02 0.04 0.00 0.00
-1.4: 0.95 0.57 0.05 0.00 0.01 0.03 0.00 0.00
-1.2: 0.86 0.53 0.04 0.00 0.01 0.04 0.00 0.00
-1.0: 1.14 0.71 0.05 0.00 0.02 0.06 0.01 0.00
-0.8: 1.11 0.71 0.05 0.00 0.01 0.06 0.01 0.00
-0.6: 0.98 0.64 0.04 0.00 0.01 0.05 0.00 0.00
-0.4: 0.76 0.49 0.04 0.00 0.00 0.04 0.00 0.00
-0.2: 0.42 0.27 0.03 0.00 0.00 0.03 0.00 0.00
0.0: 0.22 0.15 0.01 0.00 0.00 0.03 0.00 0.00
0.2: 0.01 0.01 0.00 0.00 0.00 0.00 0.00 0.00
1.2: 0.01 0.00 0.00 0.00 0.00 0.00 0.00 0.00
1.8: 0.02 0.01 0.00 0.01 0.00 0.00 0.00 0.00
2.0: 0.03 0.01 0.00 0.01 0.00 0.00 0.00 0.00
2.2: 0.01 0.00 0.00 0.00 0.00 0.00 0.00 0.00
2.4: 0.05 0.01 0.00 0.01 0.00 0.00 0.00 0.00
2.6: 0.02 0.00 0.00 0.00 0.00 0.00 0.00 0.00
2.8: 0.02 0.00 0.00 0.00 0.00 0.00 0.00 0.00
3.0: 0.05 0.01 0.00 0.01 0.00 0.00 0.00 0.00
3.2: 0.05 0.01 0.00 0.01 0.00 0.00 0.00 0.00
3.4: 0.08 0.02 0.00 0.02 0.00 0.00 0.00 0.00
3.6: 0.07 0.01 0.00 0.01 0.00 0.00 0.00 0.00
3.8: 0.19 0.04 0.00 0.02 0.02 0.01 0.01 0.00
4.0: 0.18 0.04 0.00 0.02 0.01 0.00 0.01 0.00
4.2: 0.21 0.05 0.00 0.02 0.02 0.01 0.01 0.00
4.4: 0.14 0.03 0.00 0.01 0.01 0.00 0.01 0.00
4.6: 0.14 0.02 0.00 0.01 0.01 0.00 0.01 0.00
4.8: 0.13 0.02 0.00 0.02 0.00 0.00 0.01 0.00
5.0: 0.13 0.02 0.00 0.01 0.00 0.00 0.01 0.00
5.2: 0.25 0.04 0.00 0.03 0.01 0.00 0.03 0.00
5.4: 0.25 0.04 0.00 0.04 0.01 0.00 0.03 0.00
5.6: 0.38 0.06 0.00 0.07 0.01 0.01 0.04 0.00
5.8: 0.33 0.05 0.00 0.06 0.02 0.00 0.03 0.00
6.0: 0.40 0.06 0.00 0.04 0.02 0.00 0.04 0.00
6.2: 0.46 0.06 0.00 0.05 0.01 0.01 0.07 0.00
6.4: 0.40 0.06 0.00 0.05 0.02 0.01 0.05 0.00
6.6: 0.28 0.04 0.00 0.03 0.01 0.00 0.03 0.00
6.8: 0.44 0.06 0.00 0.03 0.02 0.00 0.06 0.00
7.0: 0.34 0.05 0.00 0.02 0.01 0.00 0.04 0.00
7.2: 0.29 0.05 0.00 0.03 0.01 0.00 0.02 0.00
7.4: 0.30 0.04 0.00 0.02 0.01 0.00 0.03 0.00
7.6: 0.28 0.04 0.00 0.01 0.02 0.00 0.04 0.01
7.8: 0.30 0.04 0.00 0.01 0.01 0.00 0.04 0.01
8.0: 0.37 0.05 0.00 0.02 0.02 0.00 0.04 0.01
8.2: 0.35 0.06 0.00 0.02 0.01 0.00 0.04 0.01
8.4: 0.35 0.05 0.00 0.03 0.02 0.00 0.05 0.01
8.6: 0.48 0.08 0.01 0.02 0.02 0.01 0.07 0.02
8.8: 0.64 0.09 0.00 0.02 0.03 0.01 0.11 0.03
9.0: 0.78 0.11 0.00 0.02 0.03 0.01 0.16 0.04
9.2: 0.67 0.10 0.00 0.03 0.03 0.01 0.12 0.04
9.4: 0.48 0.07 0.00 0.02 0.03 0.01 0.06 0.03
9.6: 0.70 0.09 0.00 0.03 0.06 0.01 0.05 0.09
9.8: 0.63 0.08 0.00 0.02 0.05 0.01 0.04 0.12
10.0: 0.58 0.05 0.00 0.01 0.04 0.01 0.03 0.15
10.2: 0.66 0.05 0.00 0.01 0.03 0.01 0.01 0.26
10.4: 0.74 0.05 0.00 0.01 0.03 0.01 0.01 0.32
10.6: 0.72 0.04 0.00 0.01 0.03 0.01 0.02 0.30
10.8: 0.85 0.04 0.00 0.01 0.03 0.01 0.03 0.39
11.0: 0.78 0.03 0.00 0.01 0.03 0.01 0.02 0.42
11.2: 0.57 0.02 0.00 0.01 0.02 0.00 0.02 0.31
11.4: 1.06 0.04 0.00 0.01 0.04 0.01 0.02 0.67
11.6: 1.53 0.05 0.00 0.01 0.05 0.01 0.03 1.05
11.8: 0.77 0.04 0.00 0.01 0.04 0.01 0.02 0.42
12.0: 0.28 0.02 0.00 0.00 0.02 0.01 0.01 0.09
12.2: 0.47 0.05 0.00 0.00 0.04 0.01 0.02 0.11
12.4: 0.55 0.05 0.00 0.01 0.05 0.01 0.01 0.14
12.6: 0.41 0.03 0.00 0.00 0.05 0.01 0.01 0.09

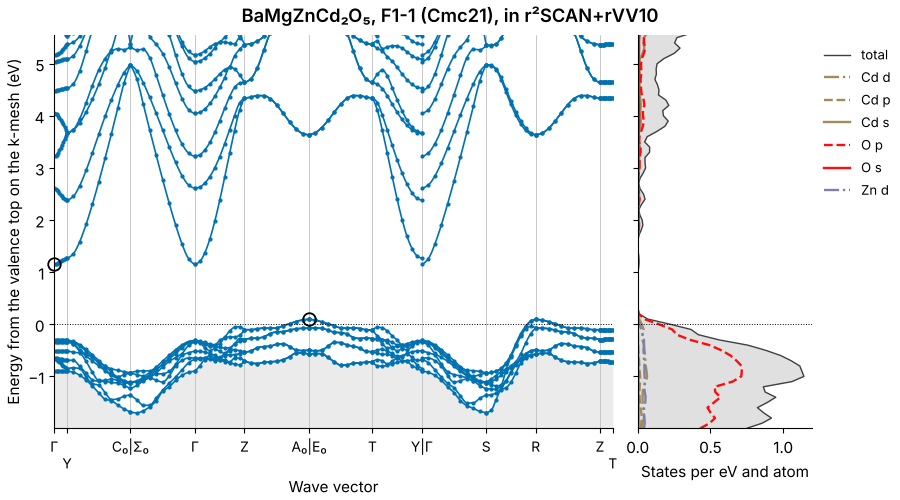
Bands and density of states of F1-1, in its cell of 20 atoms. The gap is 1.06 eV and indirect. The valence top lies at A₀ with most weight on O p, and the conduction bottom at Γ with most on Cd s. Dots are calculated levels and lines join them in order of energy; only 16 bands round the valence top were kept, and any others lie in the grey areas. Rings mark the band edges.

F1-138, an ordering of polymorph F1, has 40 atoms in the cell that was calculated.
Relaxed:
P1; a 5.639, b 5.642, c 17.605, α 93.5, β 93.5, γ 104.1
Ba 0.568 0.810 0.258
Ba 0.439 0.182 0.741
Ba 0.069 0.310 0.260
Ba 0.939 0.682 0.741
Mg 0.409 0.651 0.615
Mg 0.391 0.132 0.548
Mg 0.612 0.854 0.441
Mg 0.891 0.633 0.548
Zn 0.601 0.339 0.378
Zn 0.118 0.356 0.440
Zn 0.097 0.839 0.374
Zn 0.039 0.782 0.142
Cd 0.539 0.281 0.141
Cd 0.516 0.759 0.052
Cd 0.494 0.236 0.957
Cd 0.469 0.712 0.861
Cd 0.908 0.151 0.620
Cd 0.017 0.260 0.054
Cd 0.994 0.736 0.959
Cd 0.971 0.214 0.868
O 0.628 0.872 0.552
O 0.166 0.888 0.609
O 0.857 0.092 0.385
O 0.372 0.096 0.435
O 0.797 0.019 0.138
O 0.570 0.311 0.265
O 0.739 0.986 0.953
O 0.253 0.996 0.062
O 0.436 0.679 0.732
O 0.222 0.960 0.868
O 0.155 0.398 0.551
O 0.645 0.409 0.609
O 0.342 0.594 0.383
O 0.851 0.615 0.435
O 0.279 0.542 0.138
O 0.067 0.811 0.257
O 0.246 0.484 0.953
O 0.784 0.525 0.061
O 0.940 0.183 0.744
O 0.721 0.469 0.868
Ba has 8 O at 2.72–2.90 Å; Mg has 5 O at 1.95–2.23 Å; Zn has 4 or 5 O at 1.95–2.29 Å (uncounted ones from 2.34); Cd has 5 or 6 O at 2.17–2.61 Å.
By those neighbours, the Ba polyhedra share corners, edges and faces with one another and form sheets; the Mg polyhedra share corners and edges with one another and form sheets; the Zn polyhedra share corners and edges with one another and form sheets; the Cd polyhedra share corners and edges with one another and form sheets. All the bonds between cations and anions together form a three-dimensional network.
Volume 13.51 Å³/atom. Energy +13.4 meV/atom above DFT's lowest, where the learned potential had +15.1 above its own lowest of these.
On the final k-mesh, 4×4×2, the largest force is 0.017 eV/Å.
The gap is 0.66 eV, and direct to within 0.005 eV.
The valence top lies at k = (0.000, 0.000, 0.500) in the calculated cell's axes, and is, by the weights at the k-mesh's own edge, 74% O p, 22% Zn d and 3% Cd d. Its inverse masses along x, y and z are 1.36, 0.92 and 0.00 per electron mass.
The conduction bottom lies at k = (0.000, 0.000, 0.000) in the calculated cell's axes, and is, by the weights at the k-mesh's own edge, 39% Cd s, 27% O p, 19% O s and 6% Zn s. Its inverse masses along x, y and z are 3.31, 3.35 and 2.49 per electron mass.
The relaxation and the bands in r²SCAN+rVV10 took 21074 s on 16 CPU cores (Intel(R) Xeon(R) Processor).
In our DFT code, on that code's own k-mesh, r²SCAN without rVV10 gives a gap of 0.70 eV and the hybrid with 22.2% exact exchange 2.35 eV. That share is 1/ε∞, with ε∞ = 4.50 from r²SCAN's linear response for F1-1. Adding the shift gives 2.31 eV.

F1-18, an ordering of polymorph F1, has 40 atoms in the cell that was calculated.
Its relaxation, from the learned potential's structure, with the volume in Å³/atom, the pressure in GPa, the largest force in eV/Å and the energy in meV/atom above the last step's:
13.400 +0.75 0.204 +0.56
13.477 -0.17 0.020 +0.01
13.464 +0.18 0.012 +0.01
13.472 +0.10 0.007 0.00
Relaxed:
P1; a 5.650, b 5.650, c 17.531, α 93.5, β 93.4, γ 104.6
Ba 0.813 0.571 0.765
Ba 0.183 0.439 0.237
Ba 0.313 0.071 0.765
Ba 0.682 0.938 0.237
Mg 0.141 0.394 0.052
Mg 0.844 0.100 0.883
Mg 0.634 0.888 0.052
Mg 0.152 0.910 0.117
Zn 0.341 0.602 0.882
Zn 0.858 0.614 0.947
Zn 0.659 0.403 0.118
Zn 0.362 0.118 0.947
Cd 0.713 0.470 0.359
Cd 0.235 0.493 0.452
Cd 0.759 0.517 0.549
Cd 0.282 0.540 0.641
Cd 0.212 0.970 0.358
Cd 0.735 0.993 0.452
Cd 0.259 0.017 0.548
Cd 0.783 0.040 0.642
O 0.987 0.744 0.449
O 0.961 0.222 0.362
O 0.033 0.788 0.638
O 0.008 0.266 0.552
O 0.085 0.862 0.890
O 0.314 0.573 0.769
O 0.882 0.644 0.060
O 0.110 0.369 0.939
O 0.681 0.437 0.231
O 0.907 0.150 0.108
O 0.482 0.240 0.449
O 0.465 0.719 0.362
O 0.530 0.291 0.638
O 0.512 0.769 0.552
O 0.604 0.342 0.889
O 0.815 0.071 0.768
O 0.389 0.151 0.060
O 0.603 0.862 0.939
O 0.179 0.941 0.232
O 0.387 0.671 0.110
Ba has 8 O at 2.77–2.85 Å; Mg has 5 O at 1.97–2.28 Å; Zn has 4 or 5 O at 1.97–2.34 Å (uncounted ones from 2.42); Cd has 5 or 6 O at 2.20–2.46 Å.
By those neighbours, the Ba polyhedra share corners, edges and faces with one another and form sheets; the Mg polyhedra share corners and edges with one another and form sheets; the Zn polyhedra share corners and edges with one another and form sheets; the Cd polyhedra share corners and edges with one another and form sheets. All the bonds between cations and anions together form a three-dimensional network.

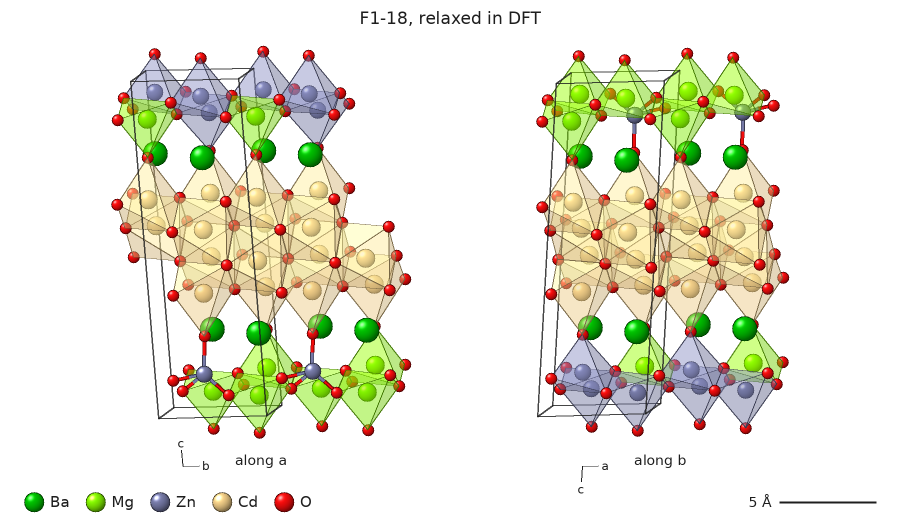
F1-18, relaxed in DFT, seen along a (left) and along b (right), with its conventional cell outlined. Polyhedra are drawn round Mg, Zn and Cd where four to nine neighbours enclose it, and the bonds of Ba are left out.

Volume 13.47 Å³/atom. Energy +1.2 meV/atom above DFT's lowest, where the learned potential had +3.2 above its own lowest of these.
On the final k-mesh, 4×4×2, the largest force is 0.008 eV/Å.
The gap is 0.98 eV, and direct to within 0.005 eV.
The valence top lies at k = (0.000, 0.000, 0.500) in the calculated cell's axes, and is, by the weights at the k-mesh's own edge, 75% O p, 19% Cd d and 4% Zn d, 2-fold degenerate or nearly so. Its inverse masses along x, y and z, as a mean over those bands, are 1.33, 0.93 and 0.01 per electron mass.
The conduction bottom lies at k = (0.000, 0.000, 0.000) in the calculated cell's axes, and is, by the weights at the k-mesh's own edge, 43% Cd s, 26% O p and 19% O s. Its inverse masses along x, y and z are 3.34, 3.40 and 2.33 per electron mass.
The relaxation and the bands in r²SCAN+rVV10 took 3214 s on 16 CPU cores (Intel(R) Xeon(R) Processor).
In our DFT code, on that code's own k-mesh, r²SCAN without rVV10 gives a gap of 1.03 eV and the hybrid with 22.2% exact exchange 2.63 eV. That share is 1/ε∞, with ε∞ = 4.50 from r²SCAN's linear response for F1-1. Adding the shift gives 2.58 eV.
The density of states per eV and atom, smeared by 0.1 eV, against the energy in eV from the valence top. An orbital's share counts only what lies in the atoms' spheres. Energies with no states are left out. Columns: total, O p, Zn d, Cd s, Cd d, Ba d, Ba f.
-8.0: 0.07 0.01 0.00 0.00 0.05 0.00 0.00
-7.8: 0.57 0.06 0.00 0.01 0.44 0.00 0.00
-7.6: 1.37 0.10 0.00 0.01 1.13 0.00 0.00
-7.4: 1.70 0.09 0.00 0.01 1.46 0.00 0.00
-7.2: 1.45 0.06 0.00 0.00 1.29 0.00 0.00
-7.0: 1.12 0.04 0.00 0.00 1.01 0.00 0.00
-6.8: 1.28 0.03 0.00 0.00 1.19 0.00 0.00
-6.6: 1.35 0.02 0.00 0.00 1.27 0.00 0.00
-6.4: 0.94 0.01 0.00 0.00 0.89 0.00 0.00
-6.2: 0.14 0.00 0.00 0.00 0.13 0.00 0.00
-6.0: 0.02 0.00 0.00 0.00 0.01 0.00 0.00
-5.8: 0.27 0.06 0.15 0.00 0.00 0.00 0.00
-5.6: 0.67 0.13 0.41 0.00 0.00 0.00 0.00
-5.4: 0.61 0.10 0.40 0.00 0.00 0.00 0.00
-5.2: 0.90 0.13 0.64 0.00 0.01 0.00 0.00
-5.0: 1.04 0.13 0.77 0.01 0.01 0.00 0.00
-4.8: 0.83 0.07 0.67 0.00 0.01 0.00 0.00
-4.6: 0.64 0.04 0.54 0.00 0.00 0.00 0.00
-4.4: 0.21 0.04 0.12 0.01 0.01 0.00 0.00
-4.2: 0.33 0.09 0.10 0.02 0.02 0.00 0.00
-4.0: 0.61 0.20 0.10 0.05 0.07 0.00 0.00
-3.8: 0.75 0.27 0.10 0.07 0.08 0.00 0.00
-3.6: 0.73 0.28 0.10 0.05 0.06 0.00 0.00
-3.4: 0.55 0.22 0.08 0.03 0.03 0.00 0.00
-3.2: 0.43 0.19 0.06 0.02 0.02 0.00 0.00
-3.0: 0.50 0.24 0.05 0.02 0.02 0.00 0.00
-2.8: 0.55 0.27 0.05 0.01 0.02 0.00 0.00
-2.6: 0.59 0.30 0.05 0.01 0.03 0.00 0.00
-2.4: 0.63 0.34 0.04 0.01 0.02 0.00 0.00
-2.2: 0.61 0.34 0.03 0.00 0.03 0.00 0.00
-2.0: 0.85 0.49 0.04 0.00 0.03 0.00 0.00
-1.8: 0.87 0.51 0.04 0.00 0.03 0.00 0.00
-1.6: 0.87 0.52 0.04 0.00 0.04 0.00 0.00
-1.4: 0.96 0.58 0.05 0.00 0.04 0.00 0.00
-1.2: 1.06 0.65 0.05 0.00 0.05 0.01 0.00
-1.0: 1.07 0.68 0.05 0.00 0.05 0.01 0.00
-0.8: 1.07 0.68 0.06 0.00 0.06 0.00 0.00
-0.6: 0.85 0.55 0.05 0.00 0.05 0.00 0.00
-0.4: 0.60 0.39 0.04 0.00 0.03 0.00 0.00
-0.2: 0.31 0.20 0.02 0.00 0.03 0.00 0.00
0.0: 0.07 0.05 0.00 0.00 0.01 0.00 0.00
1.0: 0.01 0.00 0.00 0.00 0.00 0.00 0.00
1.6: 0.01 0.00 0.00 0.00 0.00 0.00 0.00
1.8: 0.05 0.01 0.00 0.01 0.00 0.00 0.00
2.0: 0.01 0.00 0.00 0.00 0.00 0.00 0.00
2.2: 0.03 0.01 0.00 0.01 0.00 0.00 0.00
2.4: 0.02 0.00 0.00 0.00 0.00 0.00 0.00
2.6: 0.03 0.01 0.00 0.01 0.00 0.00 0.00
2.8: 0.05 0.01 0.00 0.01 0.00 0.00 0.00
3.0: 0.06 0.01 0.00 0.01 0.00 0.00 0.00
3.2: 0.05 0.01 0.00 0.01 0.00 0.00 0.00
3.4: 0.07 0.02 0.00 0.01 0.00 0.00 0.00
3.6: 0.14 0.03 0.00 0.01 0.00 0.01 0.00
3.8: 0.17 0.03 0.00 0.02 0.00 0.01 0.00
4.0: 0.22 0.04 0.00 0.02 0.01 0.01 0.00
4.2: 0.16 0.03 0.00 0.02 0.01 0.01 0.00
4.4: 0.13 0.02 0.00 0.02 0.00 0.01 0.00
4.6: 0.09 0.01 0.00 0.01 0.00 0.01 0.00
4.8: 0.17 0.03 0.00 0.02 0.00 0.02 0.00
5.0: 0.20 0.03 0.00 0.02 0.00 0.02 0.00
5.2: 0.25 0.05 0.00 0.04 0.00 0.02 0.00
5.4: 0.32 0.05 0.00 0.05 0.00 0.03 0.00
5.6: 0.34 0.05 0.00 0.06 0.00 0.03 0.00
5.8: 0.40 0.06 0.00 0.06 0.01 0.04 0.00
6.0: 0.46 0.07 0.00 0.05 0.01 0.05 0.00
6.2: 0.37 0.05 0.00 0.03 0.00 0.05 0.00
6.4: 0.33 0.04 0.00 0.04 0.00 0.04 0.00
6.6: 0.44 0.06 0.00 0.03 0.00 0.05 0.00
6.8: 0.30 0.04 0.00 0.02 0.00 0.04 0.00
7.0: 0.26 0.04 0.00 0.02 0.00 0.03 0.00
7.2: 0.32 0.05 0.00 0.03 0.00 0.03 0.00
7.4: 0.27 0.04 0.00 0.02 0.00 0.03 0.00
7.6: 0.33 0.04 0.00 0.01 0.00 0.04 0.01
7.8: 0.36 0.05 0.00 0.02 0.00 0.05 0.01
8.0: 0.44 0.07 0.00 0.03 0.00 0.06 0.01
8.2: 0.28 0.04 0.00 0.02 0.00 0.04 0.01
8.4: 0.39 0.06 0.00 0.03 0.01 0.05 0.01
8.6: 0.49 0.08 0.00 0.03 0.01 0.07 0.02
8.8: 0.67 0.10 0.00 0.02 0.01 0.12 0.04
9.0: 0.72 0.10 0.00 0.02 0.01 0.15 0.04
9.2: 0.56 0.08 0.00 0.02 0.01 0.08 0.04
9.4: 0.53 0.07 0.00 0.02 0.01 0.05 0.07

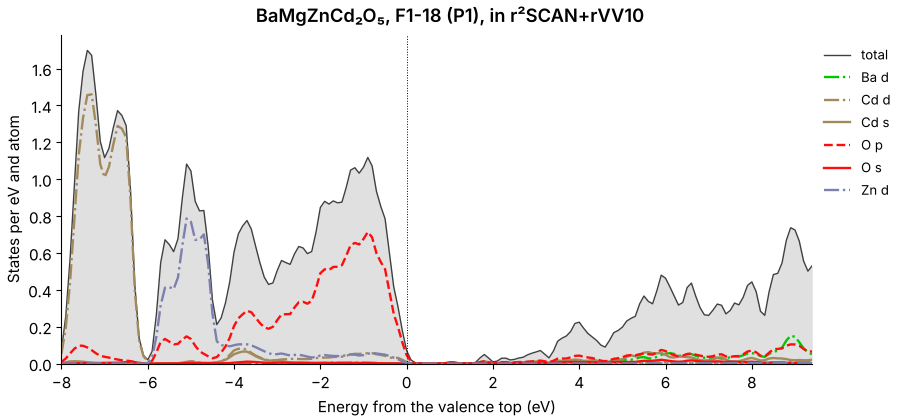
Density of states of F1-18, smeared by 0.1 eV. The gap on the k-mesh is 0.98 eV. The valence top has most weight on O p, and the conduction bottom on Cd s. No bands along a path were calculated for this cell of 40 atoms.

F1-515, an ordering of polymorph F1, has 40 atoms in the cell that was calculated.
Relaxed:
P1; a 5.716, b 5.733, c 17.462, α 90.1, β 90.1, γ 103.8
Ba 0.130 0.374 0.756
Ba 0.873 0.623 0.253
Ba 0.628 0.873 0.756
Ba 0.381 0.116 0.254
Mg 0.376 0.617 0.369
Mg 0.877 0.619 0.436
Mg 0.633 0.373 0.872
Mg 0.880 0.119 0.372
Zn 0.136 0.380 0.940
Zn 0.374 0.616 0.138
Zn 0.379 0.118 0.435
Zn 0.125 0.882 0.871
Cd 0.131 0.372 0.548
Cd 0.631 0.373 0.632
Cd 0.878 0.619 0.054
Cd 0.628 0.871 0.548
Cd 0.128 0.872 0.631
Cd 0.627 0.870 0.946
Cd 0.373 0.118 0.055
Cd 0.885 0.128 0.136
O 0.112 0.386 0.422
O 0.134 0.875 0.380
O 0.881 0.120 0.630
O 0.877 0.620 0.550
O 0.885 0.145 0.880
O 0.633 0.368 0.758
O 0.145 0.388 0.058
O 0.894 0.622 0.926
O 0.372 0.615 0.253
O 0.134 0.859 0.133
O 0.640 0.855 0.421
O 0.618 0.366 0.380
O 0.379 0.625 0.631
O 0.381 0.123 0.549
O 0.385 0.597 0.877
O 0.129 0.874 0.759
O 0.611 0.854 0.073
O 0.373 0.124 0.927
O 0.877 0.119 0.260
O 0.619 0.378 0.133
Ba has 8 O at 2.70–2.91 Å; Mg has 5 O at 1.96–2.30 Å; Zn has 3 to 5 O at 1.95–2.27 Å (uncounted ones from 2.37); Cd has 5 O at 2.16–2.35 Å.
By those neighbours, the Ba polyhedra share corners, edges and faces with one another and form sheets; the Mg polyhedra share corners and edges with one another and form isolated groups and sheets; the Zn polyhedra share corners and edges with one another and form isolated groups and chains; the Cd polyhedra share corners and edges with one another and form sheets. All the bonds between cations and anions together form a three-dimensional network.
Volume 13.90 Å³/atom. Energy +24.5 meV/atom above DFT's lowest, where the learned potential had +24.1 above its own lowest of these.
On the final k-mesh, 4×4×2, the largest force is 0.040 eV/Å.
The gap is 1.29 eV, and direct to within 0.005 eV.
The valence top lies at k = (0.000, 0.000, 0.500) in the calculated cell's axes, and is, by the weights at the k-mesh's own edge, 75% O p, 18% Cd d and 4% Zn d. Its inverse masses along x, y and z are 1.02, 0.85 and 0.05 per electron mass.
The conduction bottom lies at k = (0.000, 0.000, 0.000) in the calculated cell's axes, and is, by the weights at the k-mesh's own edge, 35% Cd s, 24% O p, 22% O s and 9% Zn s. Its inverse masses along x, y and z are 3.21, 3.29 and 3.56 per electron mass.
The relaxation and the bands in r²SCAN+rVV10 took 9848 s on 16 CPU cores (Intel(R) Xeon(R) Processor).
In our DFT code, on that code's own k-mesh, r²SCAN without rVV10 gives a gap of 1.35 eV and the hybrid with 22.2% exact exchange 3.04 eV. That share is 1/ε∞, with ε∞ = 4.50 from r²SCAN's linear response for F1-1. Adding the shift gives 2.97 eV.

F1-SQS, a special quasirandom structure of polymorph F1, has 40 atoms in the cell that was calculated.
Relaxed:
P1; a 5.713, b 5.714, c 17.571, α 90.3, β 90.1, γ 104.0
Ba 0.367 0.135 0.248
Ba 0.629 0.874 0.745
Ba 0.878 0.619 0.245
Ba 0.113 0.385 0.745
Mg 0.612 0.377 0.627
Mg 0.375 0.123 0.063
Mg 0.621 0.884 0.945
Mg 0.870 0.116 0.128
Zn 0.619 0.881 0.563
Zn 0.378 0.129 0.446
Zn 0.364 0.643 0.128
Zn 0.137 0.872 0.628
Cd 0.387 0.638 0.367
Cd 0.613 0.375 0.865
Cd 0.110 0.365 0.557
Cd 0.879 0.636 0.450
Cd 0.868 0.120 0.366
Cd 0.857 0.615 0.058
Cd 0.128 0.386 0.950
Cd 0.131 0.894 0.867
O 0.368 0.118 0.565
O 0.835 0.133 0.627
O 0.142 0.889 0.377
O 0.619 0.895 0.450
O 0.124 0.888 0.124
O 0.379 0.629 0.240
O 0.391 0.123 0.950
O 0.606 0.879 0.064
O 0.610 0.384 0.741
O 0.862 0.122 0.877
O 0.864 0.642 0.576
O 0.384 0.631 0.624
O 0.615 0.369 0.377
O 0.138 0.368 0.436
O 0.629 0.340 0.127
O 0.876 0.114 0.242
O 0.856 0.649 0.937
O 0.143 0.362 0.076
O 0.124 0.887 0.740
O 0.381 0.649 0.876
Ba has 8 O at 2.67–2.97 Å; Mg has 5 O at 1.98–2.18 Å; Zn has 4 or 5 O at 1.96–2.20 Å; Cd has 5 O at 2.14–2.45 Å.
By those neighbours, the Ba polyhedra share corners, edges and faces with one another and form sheets; the Mg polyhedra share corners and edges with one another and form isolated groups and chains; the Zn polyhedra share corners and edges with one another and form isolated groups and chains; the Cd polyhedra share corners and edges with one another and form sheets. All the bonds between cations and anions together form a three-dimensional network.
Volume 13.91 Å³/atom. Energy +30.2 meV/atom above DFT's lowest, where the learned potential had +29.9 above its own lowest of these.
On the final k-mesh, 4×4×2, the largest force is 0.005 eV/Å.
The gap is 1.18 eV, and direct to within 0.005 eV.
The valence top lies at k = (0.000, 0.000, 0.500) in the calculated cell's axes, and is, by the weights at the k-mesh's own edge, 75% O p and 20% Cd d. Its inverse masses along x, y and z are 1.17, 0.82 and 0.02 per electron mass.
The conduction bottom lies at k = (0.000, 0.000, 0.000) in the calculated cell's axes, and is, by the weights at the k-mesh's own edge, 36% Cd s, 24% O s, 20% O p, 10% Zn s and 3% Mg s. Its inverse masses along x, y and z are 3.33, 3.34 and 3.82 per electron mass.
The relaxation and the bands in r²SCAN+rVV10 took 4906 s on 16 CPU cores (AMD EPYC).
In our DFT code, on that code's own k-mesh, r²SCAN without rVV10 gives a gap of 1.25 eV and the hybrid with 22.2% exact exchange 2.94 eV. That share is 1/ε∞, with ε∞ = 4.50 from r²SCAN's linear response for F1-1, since this one's own ε∞ wasn't calculated. Adding the shift gives 2.87 eV.

F2-1, one ordering of polymorph F3, has 40 atoms in the cell that was calculated.
Its relaxation, from the learned potential's structure, with the volume in Å³/atom, the pressure in GPa, the largest force in eV/Å and the energy in meV/atom above the last step's:
13.862 +0.70 0.201 +0.71
13.922 +0.07 0.017 0.00
Relaxed:
P1; a 5.742, b 5.743, c 17.465, α 90.0, β 90.0, γ 75.2
Ba 0.326 0.169 0.581
Ba 0.828 0.174 0.249
Ba 0.823 0.673 0.582
Ba 0.328 0.674 0.249
Mg 0.577 0.912 0.924
Mg 0.830 0.175 0.699
Mg 0.080 0.921 0.865
Mg 0.067 0.420 0.923
Zn 0.307 0.656 0.698
Zn 0.326 0.157 0.760
Zn 0.560 0.407 0.865
Zn 0.811 0.672 0.763
Cd 0.329 0.672 0.042
Cd 0.328 0.174 0.121
Cd 0.328 0.174 0.372
Cd 0.828 0.174 0.461
Cd 0.827 0.175 0.041
Cd 0.829 0.674 0.121
Cd 0.828 0.674 0.373
Cd 0.327 0.673 0.460
O 0.603 0.947 0.705
O 0.331 0.674 0.586
O 0.854 0.699 0.873
O 0.097 0.932 0.751
O 0.580 0.925 0.038
O 0.345 0.680 0.917
O 0.326 0.175 0.247
O 0.079 0.924 0.123
O 0.576 0.923 0.456
O 0.077 0.925 0.376
O 0.074 0.422 0.707
O 0.835 0.181 0.585
O 0.327 0.171 0.873
O 0.583 0.440 0.753
O 0.078 0.425 0.038
O 0.835 0.189 0.915
O 0.827 0.676 0.247
O 0.579 0.424 0.124
O 0.080 0.425 0.455
O 0.580 0.422 0.376
Ba has 8 O at 2.78–2.94 Å; Mg has 4 or 5 O at 1.96–2.27 Å; Zn has 4 O at 1.94–2.14 Å; Cd has 5 O at 2.18–2.29 Å.
By those neighbours, the Ba polyhedra share corners, edges and faces with one another and form sheets; the Mg polyhedra share corners and edges with one another and form sheets; the Zn polyhedra share corners with one another and form sheets; the Cd polyhedra share corners and edges with one another and form sheets. All the bonds between cations and anions together form a three-dimensional network.

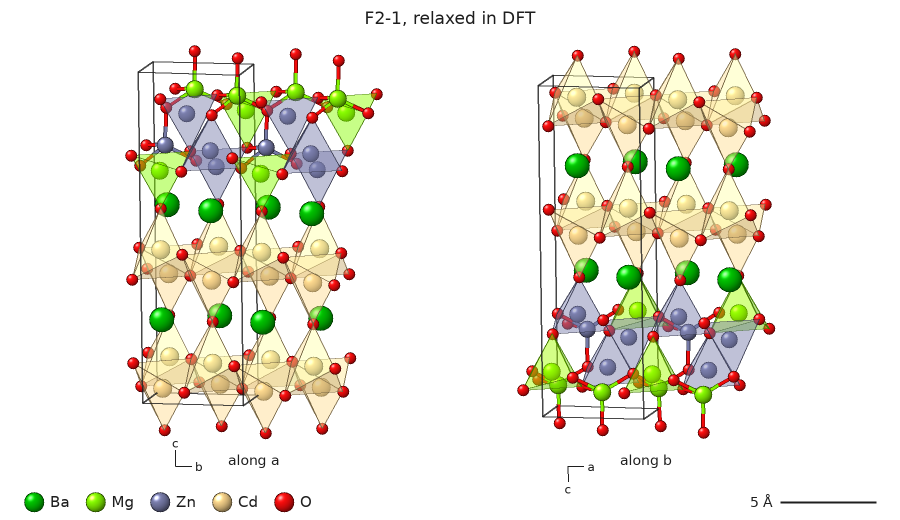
F2-1, relaxed in DFT, seen along a (left) and along b (right), with its conventional cell outlined. Polyhedra are drawn round Mg, Zn and Cd where four to nine neighbours enclose it, and the bonds of Ba are left out.

Volume 13.92 Å³/atom. Energy +6.4 meV/atom above DFT's lowest, where the learned potential had +4.9 above its own lowest of these.
On the final k-mesh, 4×4×2, the largest force is 0.017 eV/Å.
The gap is 0.92 eV, and direct.
The valence top lies at k = (0.000, 0.000, 0.000) in the calculated cell's axes, and is, by the weights at the k-mesh's own edge, 75% O p and 23% Cd d. Its inverse masses along x, y and z are 1.49, 0.97 and 0.03 per electron mass.
The conduction bottom lies at k = (0.000, 0.000, 0.000) in the calculated cell's axes, and is, by the weights at the k-mesh's own edge, 43% Cd s, 23% O p, 21% O s and 4% Zn s. Its inverse masses along x, y and z are 3.21, 3.25 and 2.96 per electron mass.
The relaxation and the bands in r²SCAN+rVV10 took 2098 s on 16 CPU cores (AMD EPYC).
In our DFT code, on that code's own k-mesh, r²SCAN without rVV10 gives a gap of 0.98 eV and the hybrid with 22.2% exact exchange 2.61 eV. That share is 1/ε∞, with ε∞ = 4.50 from r²SCAN's linear response for F1-1, since this one's own ε∞ wasn't calculated. Adding the shift gives 2.55 eV.
The density of states per eV and atom, smeared by 0.1 eV, against the energy in eV from the valence top. An orbital's share counts only what lies in the atoms' spheres. Energies with no states are left out. Columns: total, O p, Zn d, Cd s, Cd d, Ba d.
-8.0: 0.21 0.02 0.00 0.00 0.17 0.00
-7.8: 0.87 0.07 0.00 0.01 0.71 0.00
-7.6: 1.79 0.10 0.00 0.01 1.53 0.00
-7.4: 1.86 0.09 0.00 0.01 1.62 0.00
-7.2: 1.57 0.07 0.00 0.00 1.39 0.00
-7.0: 1.65 0.05 0.00 0.00 1.50 0.00
-6.8: 1.56 0.02 0.00 0.00 1.46 0.00
-6.6: 0.41 0.01 0.00 0.00 0.38 0.00
-6.4: 0.06 0.00 0.00 0.00 0.06 0.00
-6.2: 0.07 0.01 0.03 0.00 0.01 0.00
-6.0: 0.42 0.09 0.24 0.00 0.00 0.00
-5.8: 0.76 0.13 0.50 0.00 0.01 0.00
-5.6: 0.86 0.14 0.59 0.00 0.01 0.00
-5.4: 0.91 0.12 0.66 0.00 0.02 0.00
-5.2: 0.86 0.10 0.66 0.00 0.01 0.00
-5.0: 0.70 0.06 0.56 0.00 0.01 0.00
-4.8: 0.48 0.04 0.37 0.01 0.01 0.00
-4.6: 0.19 0.05 0.06 0.01 0.01 0.00
-4.4: 0.48 0.15 0.13 0.03 0.02 0.00
-4.2: 0.71 0.24 0.15 0.05 0.05 0.00
-4.0: 0.62 0.23 0.10 0.04 0.04 0.00
-3.8: 0.67 0.28 0.07 0.05 0.05 0.00
-3.6: 0.57 0.24 0.06 0.04 0.04 0.00
-3.4: 0.42 0.19 0.04 0.02 0.02 0.00
-3.2: 0.45 0.22 0.04 0.01 0.02 0.00
-3.0: 0.55 0.27 0.06 0.01 0.02 0.00
-2.8: 0.64 0.32 0.05 0.01 0.03 0.00
-2.6: 0.60 0.31 0.04 0.01 0.03 0.00
-2.4: 0.69 0.39 0.04 0.00 0.03 0.00
-2.2: 0.85 0.48 0.05 0.00 0.04 0.00
-2.0: 0.99 0.58 0.06 0.00 0.05 0.00
-1.8: 1.00 0.59 0.06 0.00 0.05 0.00
-1.6: 0.96 0.58 0.05 0.00 0.05 0.00
-1.4: 1.13 0.70 0.06 0.00 0.06 0.01
-1.2: 0.98 0.62 0.06 0.00 0.05 0.00
-1.0: 0.88 0.56 0.05 0.00 0.05 0.00
-0.8: 0.81 0.52 0.04 0.00 0.05 0.00
-0.6: 0.48 0.31 0.03 0.00 0.03 0.00
-0.4: 0.18 0.12 0.01 0.00 0.02 0.00
-0.2: 0.09 0.06 0.00 0.00 0.02 0.00
0.0: 0.02 0.02 0.00 0.00 0.00 0.00
1.0: 0.01 0.00 0.00 0.00 0.00 0.00
1.6: 0.03 0.01 0.00 0.01 0.00 0.00
1.8: 0.04 0.01 0.00 0.01 0.00 0.00
2.0: 0.02 0.01 0.00 0.00 0.00 0.00
2.2: 0.03 0.01 0.00 0.01 0.00 0.00
2.4: 0.06 0.01 0.00 0.01 0.00 0.00
2.6: 0.04 0.01 0.00 0.01 0.00 0.00
2.8: 0.03 0.01 0.00 0.01 0.00 0.00
3.0: 0.10 0.02 0.00 0.02 0.00 0.00
3.2: 0.11 0.02 0.00 0.02 0.00 0.01
3.4: 0.14 0.03 0.00 0.02 0.00 0.01
3.6: 0.15 0.03 0.00 0.02 0.00 0.01
3.8: 0.22 0.04 0.00 0.02 0.01 0.01
4.0: 0.19 0.03 0.00 0.02 0.00 0.01
4.2: 0.20 0.03 0.00 0.02 0.01 0.02
4.4: 0.26 0.05 0.00 0.03 0.01 0.02
4.6: 0.22 0.04 0.00 0.02 0.01 0.02
4.8: 0.31 0.05 0.00 0.04 0.01 0.03
5.0: 0.37 0.06 0.00 0.04 0.01 0.03
5.2: 0.12 0.02 0.00 0.01 0.00 0.01
5.4: 0.21 0.03 0.00 0.01 0.00 0.02
5.6: 0.38 0.04 0.00 0.02 0.01 0.05
5.8: 0.41 0.04 0.00 0.02 0.01 0.06
6.0: 0.39 0.04 0.00 0.03 0.01 0.06
6.2: 0.37 0.05 0.00 0.03 0.01 0.04
6.4: 0.30 0.04 0.00 0.03 0.00 0.03
6.6: 0.23 0.03 0.00 0.02 0.00 0.02
6.8: 0.37 0.05 0.00 0.02 0.00 0.04
7.0: 0.35 0.05 0.00 0.02 0.01 0.03
7.2: 0.35 0.05 0.00 0.02 0.01 0.04
7.4: 0.38 0.05 0.00 0.02 0.01 0.04
7.6: 0.45 0.07 0.00 0.04 0.01 0.06
7.8: 0.49 0.08 0.00 0.06 0.01 0.06
8.0: 0.46 0.07 0.00 0.04 0.01 0.07
8.2: 0.59 0.09 0.00 0.03 0.01 0.11
8.4: 0.76 0.10 0.00 0.03 0.01 0.15
8.6: 0.61 0.07 0.00 0.02 0.01 0.11
8.8: 0.36 0.04 0.00 0.02 0.01 0.05

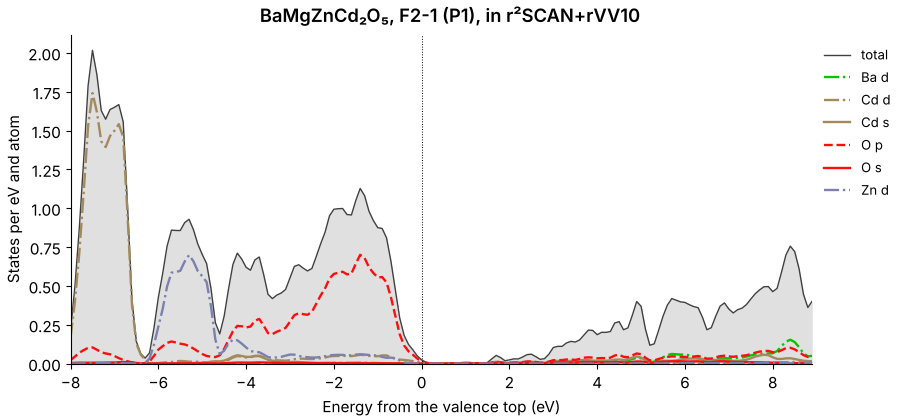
Density of states of F2-1, smeared by 0.1 eV. The gap on the k-mesh is 0.92 eV. The valence top has most weight on O p, and the conduction bottom on Cd s. No bands along a path were calculated for this cell of 40 atoms.
